# The statistical mechanics of Cs16ScGaFeCoH28

The nominal charges in Cs16ScGaFeCoH28 are Cs +1, Sc +3, Ga +3, Fe +3, Co +3 and H -1. This works out the orderings within each of its polymorphs, which polymorph is lowest at each temperature, and whether it would split into other compounds. These energies come from a learned interatomic potential, not from DFT, and are for static structures at zero pressure. Heights are in meV per atom above the lowest state that the search found. A structure is given by its space group, its conventional cell in Å and degrees, and one atom of each site, with its Wyckoff position and fractional coordinates. Wave vectors and meshes refer to the primitive cell that was calculated, which isn't always the one printed. An atom's neighbours are those within 1.2 times the distance of its nearest, with each distance scaled by the two atoms' covalent radii, and any within the sum of those radii.

## Exchanges

The energy in eV to exchange two atoms and relax, from the cheapest to the dearest exchange tried:
In S1, in a cell of 48 atoms: Sc with Fe, 1.22; Sc with Co, 0.68; Sc with Ga, 2.21; Sc with Cs, 0.45 to 2.47; Fe with Co, 0.09; Fe with Ga, 2.69; Co with Ga, 2.85.
In S3, in a cell of 48 atoms: Sc with Fe, 1.74; Sc with Co, 2.14; Sc with Ga, 1.34; Sc with Cs, 0.39 to 1.85; Fe with Co, 0.01; Fe with Ga, 2.83; Co with Ga, 3.49.
In S13, in a cell of 48 atoms: Sc with Fe, 0.20; Sc with Co, 0.20; Sc with Ga, 2.67; Sc with Cs, 1.00 to 2.83; Fe with Co, 0.01; Fe with Ga, 2.20; Co with Ga, 2.42.
In S320, in a cell of 48 atoms: Sc with Fe, 0.02; Sc with Co, 0.01; Sc with Ga, 0.00; Sc with Cs, 0.91 to 3.40; Fe with Co, 0.00; Fe with Ga, 0.01; Co with Ga, 0.01; Ga with Cs, 1.26 to 4.22.

## Framework F1

Framework F1 was taken from state S1. In its cell of 48 atoms, Sc, Fe, Co and Ga share sites, which gives 24 arrangements. With the shared sites taken as alike it has space group P1, and 1 symmetry operations map the cell on itself. Symmetry leaves 24 distinct ones, and all were relaxed. In 4 the atoms left the framework as they relaxed.

At 300 K, kT = 0.02585 eV. For F1, the 10 largest terms g exp(−ΔE/kT), with ΔE in eV for the cell of 48 atoms above its lowest ordering, and g the number of arrangements that an ordering stands for:
1 × exp(−0.0000/0.02585) = 1
1 × exp(−0.0904/0.02585) = 0.03026
1 × exp(−0.6836/0.02585) = 3.285e-12
1 × exp(−0.7828/0.02585) = 7.063e-14
1 × exp(−1.1912/0.02585) = 9.756e-21
1 × exp(−1.1993/0.02585) = 7.115e-21
1 × exp(−2.0706/0.02585) = 1.644e-35
1 × exp(−2.1164/0.02585) = 2.791e-36
1 × exp(−2.1999/0.02585) = 1.103e-37
1 × exp(−2.2220/0.02585) = 4.705e-38
The other 14 orderings add 0.
Z = 1.03, so F = −kT ln Z = -0.0008 eV for the cell, or -0.02 meV/atom. The mean ΔE is 0.0027 eV, so S = ln Z + ⟨ΔE⟩/kT = 0.030 + 0.103 = 0.133 k for the cell, against ln 24 = 3.178 k for a random arrangement.

At 900 K, kT = 0.07756 eV. For F1, the 10 largest terms g exp(−ΔE/kT), with ΔE in eV for the cell of 48 atoms above its lowest ordering, and g the number of arrangements that an ordering stands for:
1 × exp(−0.0000/0.07756) = 1
1 × exp(−0.0904/0.07756) = 0.3116
1 × exp(−0.6836/0.07756) = 0.0001487
1 × exp(−0.7828/0.07756) = 4.134e-05
1 × exp(−1.1912/0.07756) = 2.137e-07
1 × exp(−1.1993/0.07756) = 1.923e-07
1 × exp(−2.0706/0.07756) = 2.543e-12
1 × exp(−2.1164/0.07756) = 1.408e-12
1 × exp(−2.1999/0.07756) = 4.796e-13
1 × exp(−2.2220/0.07756) = 3.61e-13
The other 14 orderings add 8.216e-15.
Z = 1.312, so F = −kT ln Z = -0.0210 eV for the cell, or -0.44 meV/atom. The mean ΔE is 0.0216 eV, so S = ln Z + ⟨ΔE⟩/kT = 0.271 + 0.278 = 0.550 k for the cell, against ln 24 = 3.178 k for a random arrangement.

For F1 against temperature: the mean energy and the free energy of the arrangements (meV/atom above the lowest state, without vibrations), their entropy and heat capacity (k per atom), the lowest ordering's share, and the Warren–Cowley parameters of nearest shared sites (Sc-Fe, Sc-Co, Sc-Ga, Fe-Co, Fe-Ga, Co-Ga), which are negative where unlike neighbours are commoner than by chance. Where the atoms' sizes differ much, that shell can miss the longer bonds, and since the parameters are normalised by the overall composition they can then pass their usual bounds. An ordering's symmetry copies count as arrangements here. A random arrangement's entropy is 0.066 k per atom.
100 K: E 0.0, F 0.0, S 0.000, C 0.000, lowest 100%, α 1.00 -7.00 1.00 1.00 1.00 1.00
200 K: E 0.0, F 0.0, S 0.001, C 0.003, lowest 99%, α 0.96 -6.96 1.00 1.00 1.00 1.00
300 K: E +0.1, F 0.0, S 0.003, C 0.007, lowest 97%, α 0.77 -6.76 1.00 1.00 1.00 1.00
450 K: E +0.2, F -0.1, S 0.006, C 0.009, lowest 91%, α 0.29 -6.29 1.00 1.00 1.00 1.00
600 K: E +0.3, F -0.2, S 0.009, C 0.008, lowest 85%, α -0.19 -5.81 1.00 1.00 1.00 1.00
750 K: E +0.4, F -0.3, S 0.010, C 0.007, lowest 80%, α -0.58 -5.42 1.00 1.00 1.00 1.00
900 K: E +0.5, F -0.4, S 0.011, C 0.005, lowest 76%, α -0.90 -5.10 1.00 1.00 1.00 1.00
1050 K: E +0.5, F -0.6, S 0.012, C 0.005, lowest 73%, α -1.15 -4.85 1.00 1.00 1.00 1.00
1200 K: E +0.6, F -0.8, S 0.013, C 0.005, lowest 70%, α -1.35 -4.64 1.00 1.00 1.00 1.00
1500 K: E +0.7, F -1.1, S 0.014, C 0.005, lowest 66%, α -1.66 -4.34 1.00 1.00 1.00 1.00
1800 K: E +0.9, F -1.5, S 0.015, C 0.007, lowest 63%, α -1.86 -4.13 1.00 0.99 1.00 1.00

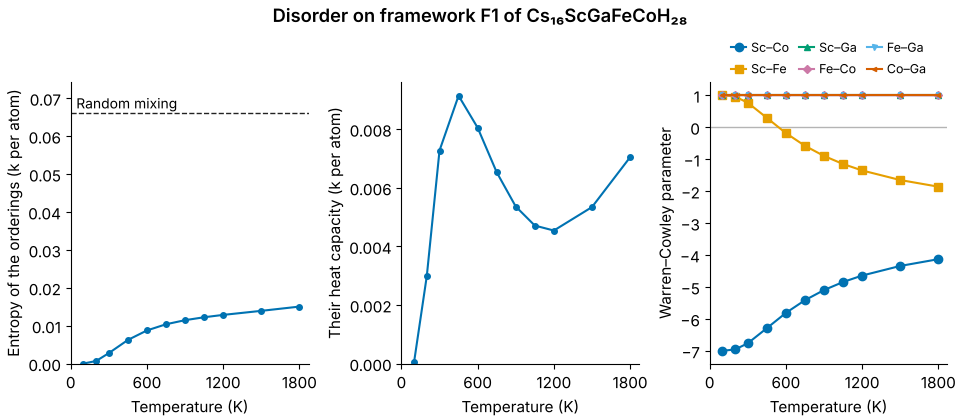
The orderings of framework F1 in equilibrium, without vibrations. Their entropy is 0.003 k per atom at 300 K and 0.011 at 900 K, against 0.066 for random mixing. A negative Warren–Cowley parameter means that unlike neighbours are commoner than by chance.

The lowest ordering of F1:
P1; a 10.903, b 11.158, c 11.290, α 109.3, β 117.5, γ 97.9
Cs 0.353 0.384 0.665
Cs 0.012 0.346 0.253
Cs 0.919 0.593 0.525
Cs 0.951 0.598 0.019
Cs 0.355 0.697 0.325
Cs 0.656 0.612 0.145
Cs 0.670 0.628 0.693
Cs 0.441 0.362 0.260
Cs 0.046 0.359 0.772
Cs 0.374 0.820 0.053
Cs 0.069 0.985 0.049
Cs 0.588 0.160 0.904
Cs 0.747 0.979 0.660
Cs 0.720 0.147 0.322
Cs 0.333 0.781 0.668
Cs 0.046 0.946 0.372
Sc 0.435 0.080 0.434
Ga 0.169 0.058 0.789
Fe 0.699 0.883 0.009
Co 0.665 0.299 0.676
H 0.253 0.907 0.263
H 0.825 0.813 0.033
H 0.030 0.650 0.334
H 0.533 0.952 0.377
H 0.037 0.702 0.850
H 0.334 0.520 0.468
H 0.657 0.416 0.793
H 0.334 0.522 0.046
H 0.540 0.308 0.540
H 0.261 0.148 0.391
H 0.541 0.199 0.663
H 0.780 0.405 0.684
H 0.106 0.139 0.881
H 0.792 0.287 0.813
H 0.037 0.925 0.647
H 0.674 0.181 0.564
H 0.298 0.019 0.893
H 0.656 0.676 0.438
H 0.701 0.366 0.212
H 0.412 0.100 0.254
H 0.572 0.947 0.989
H 0.229 0.152 0.733
H 0.678 0.900 0.863
H 0.033 0.354 0.513
H 0.565 0.735 0.912
H 0.830 0.030 0.110
H 0.410 0.968 0.543
H 0.717 0.878 0.158
Cs has 5 to 9 H at 2.72–3.45 Å (uncounted ones from 3.26); Sc has 8 H at 2.02–2.26 Å; Ga has 4 H at 1.59–1.60 Å; Fe has 6 H at 1.60–1.65 Å; Co has 6 H at 1.54–1.59 Å.
Volume 22.46 Å³/atom. Energy 0.0 meV/atom.

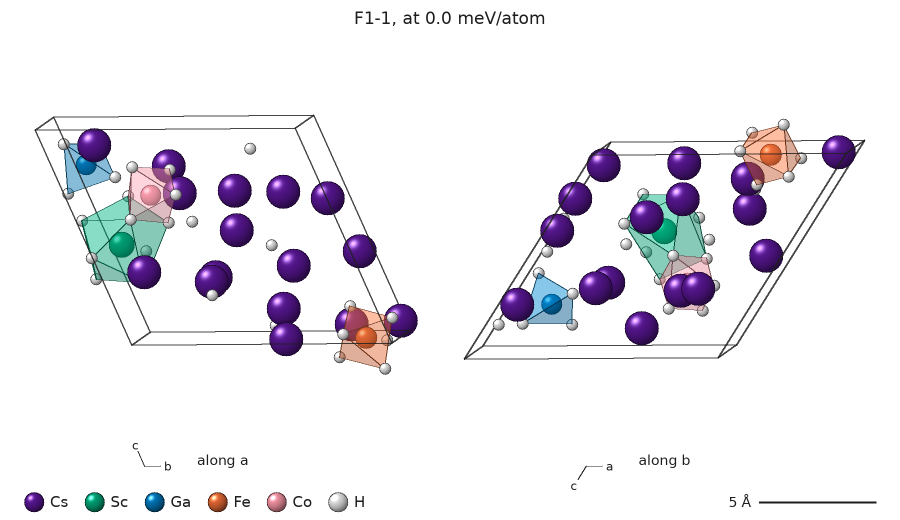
F1-1, at 0.0 meV/atom, seen along a (left) and along b (right), with its conventional cell outlined. Polyhedra are drawn round Sc, Ga, Fe and Co, and the bonds of Cs are left out.

The special quasirandom structure of F1, relaxed:
P1; a 11.085, b 11.145, c 11.278, α 109.9, β 117.0, γ 99.2
Cs 0.350 0.370 0.647
Cs 0.020 0.362 0.247
Cs 0.920 0.596 0.537
Cs 0.963 0.575 0.019
Cs 0.400 0.742 0.391
Cs 0.630 0.597 0.126
Cs 0.668 0.612 0.700
Cs 0.416 0.351 0.238
Cs 0.076 0.356 0.783
Cs 0.378 0.835 0.068
Cs 0.043 0.983 0.044
Cs 0.584 0.155 0.900
Cs 0.811 0.956 0.663
Cs 0.712 0.172 0.311
Cs 0.323 0.772 0.692
Cs 0.031 0.973 0.398
Sc 0.666 0.246 0.635
Ga 0.693 0.881 0.023
Fe 0.205 0.072 0.824
Co 0.394 0.103 0.403
H 0.278 0.932 0.284
H 0.816 0.795 0.039
H 0.082 0.687 0.354
H 0.527 0.056 0.424
H 0.041 0.716 0.873
H 0.343 0.529 0.472
H 0.655 0.389 0.797
H 0.311 0.565 0.092
H 0.504 0.277 0.489
H 0.256 0.146 0.369
H 0.447 0.126 0.571
H 0.794 0.401 0.648
H 0.124 0.150 0.912
H 0.800 0.231 0.823
H 0.076 0.917 0.666
H 0.784 0.156 0.577
H 0.346 0.047 0.951
H 0.651 0.659 0.432
H 0.723 0.384 0.203
H 0.361 0.088 0.249
H 0.566 0.954 0.001
H 0.264 0.176 0.762
H 0.673 0.884 0.849
H 0.045 0.368 0.513
H 0.541 0.709 0.903
H 0.841 0.045 0.138
H 0.276 0.950 0.359
H 0.705 0.883 0.189
Cs has 5 to 9 H at 2.72–3.55 Å (uncounted ones from 3.33); Sc has 7 H at 1.97–2.22 Å; Ga has 6 H at 1.70–1.88 Å; Fe has 4 H at 1.71–1.74 Å; Co has 7 H at 1.55–1.76 Å.
Volume 22.54 Å³/atom. Energy +56.7 meV/atom.

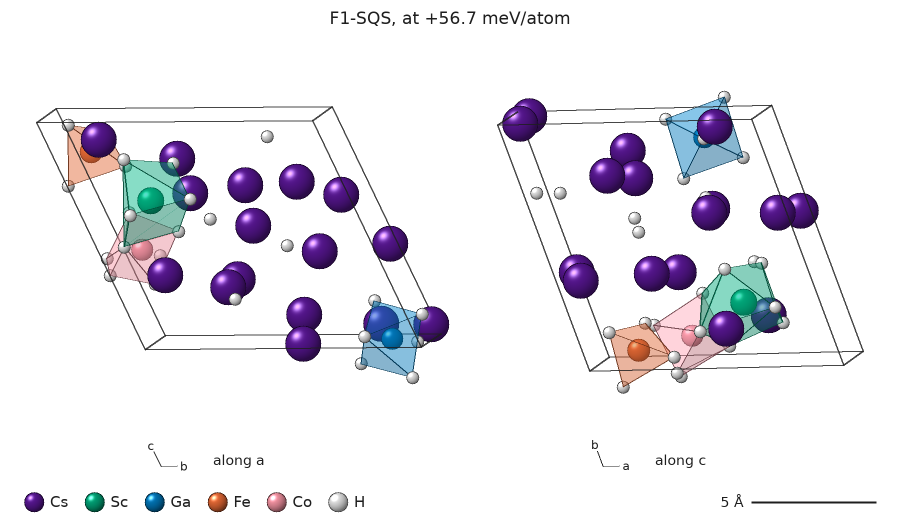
F1-SQS, at +56.7 meV/atom, seen along a (left) and along c (right), with its conventional cell outlined. Polyhedra are drawn round Sc, Ga, Fe and Co, and the bonds of Cs are left out.

## Framework F2

Framework F2 was taken from state S3. In its cell of 48 atoms, Sc, Fe, Co and Ga share sites, which gives 24 arrangements. With the shared sites taken as alike it has space group P1, and 1 symmetry operations map the cell on itself. Symmetry leaves 24 distinct ones, and all were relaxed. In 5 the atoms left the framework as they relaxed.

The lowest ordering of F2:
P1; a 9.863, b 11.480, c 11.806, α 62.3, β 78.0, γ 70.8
Cs 0.238 0.503 0.336
Cs 0.335 0.322 0.095
Cs 0.176 0.722 0.899
Cs 0.302 0.088 0.656
Cs 0.627 0.635 0.862
Cs 0.827 0.432 0.654
Cs 0.915 0.843 0.330
Cs 0.725 0.230 0.153
Cs 0.187 0.027 0.321
Cs 0.354 0.857 0.090
Cs 0.217 0.563 0.661
Cs 0.591 0.148 0.888
Cs 0.848 0.927 0.659
Cs 0.524 0.747 0.470
Cs 0.903 0.347 0.331
Cs 0.793 0.751 0.085
Sc 0.079 0.238 0.931
Ga 0.567 0.332 0.516
Fe 0.980 0.027 0.982
Co 0.977 0.448 0.988
H 0.049 0.866 0.060
H 0.040 0.492 0.068
H 0.534 0.980 0.198
H 0.584 0.483 0.448
H 0.236 0.854 0.618
H 0.130 0.052 0.901
H 0.400 0.570 0.087
H 0.562 0.284 0.410
H 0.573 0.913 0.849
H 0.901 0.188 0.908
H 0.905 0.411 0.906
H 0.831 0.007 0.059
H 0.879 0.077 0.384
H 0.767 0.733 0.595
H 0.017 0.293 0.089
H 0.028 0.066 0.082
H 0.422 0.326 0.606
H 0.246 0.737 0.375
H 0.122 0.314 0.743
H 0.125 0.416 0.915
H 0.276 0.158 0.986
H 0.502 0.464 0.798
H 0.703 0.235 0.600
H 0.943 0.601 0.890
H 0.932 0.984 0.889
H 0.831 0.481 0.061
H 0.889 0.585 0.364
H 0.216 0.239 0.381
Cs has 5 to 9 H at 2.80–3.49 Å (uncounted ones from 3.48); Sc has 8 H at 1.96–2.20 Å; Ga has 4 H at 1.59–1.60 Å; Fe has 6 H at 1.58–1.63 Å; Co has 6 H at 1.55–1.59 Å.
Volume 23.24 Å³/atom. Energy +0.8 meV/atom.

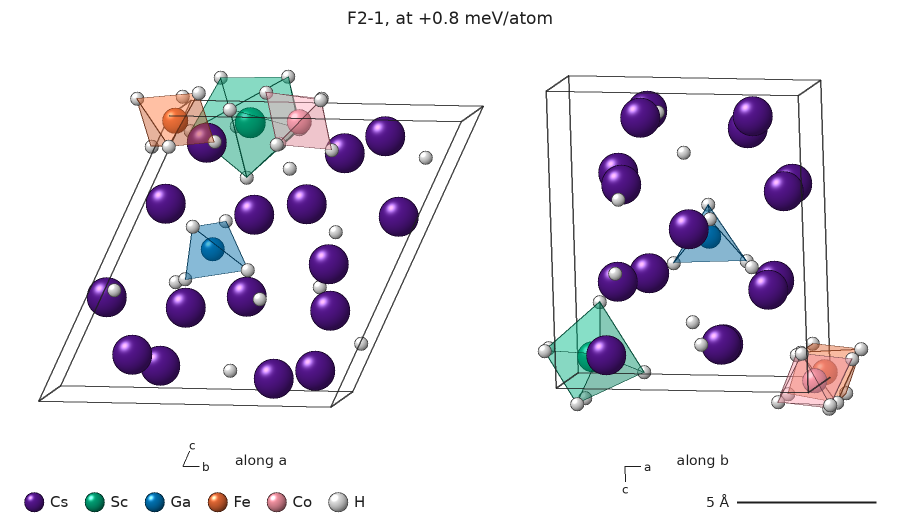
F2-1, at +0.8 meV/atom, seen along a (left) and along b (right), with its conventional cell outlined. Polyhedra are drawn round Sc, Ga, Fe and Co, and the bonds of Cs are left out.

The special quasirandom structure of F2, relaxed:
P1; a 9.828, b 11.187, c 12.051, α 101.1, β 106.8, γ 114.3
Cs 0.266 0.505 0.337
Cs 0.387 0.743 0.144
Cs 0.093 0.311 0.892
Cs 0.616 0.946 0.655
Cs 0.710 0.361 0.845
Cs 0.729 0.613 0.646
Cs 0.276 0.112 0.334
Cs 0.982 0.696 0.140
Cs 0.825 0.983 0.353
Cs 0.824 0.170 0.107
Cs 0.268 0.441 0.656
Cs 0.264 0.797 0.828
Cs 0.213 0.076 0.673
Cs 0.819 0.336 0.476
Cs 0.708 0.602 0.309
Cs 0.426 0.205 0.075
Sc 0.673 0.772 0.952
Ga 0.999 0.957 0.976
Fe 0.127 0.737 0.471
Co 0.532 0.535 0.988
H 0.094 0.129 0.064
H 0.434 0.493 0.067
H 0.569 0.073 0.253
H 0.999 0.573 0.361
H 0.941 0.158 0.618
H 0.805 0.949 0.919
H 0.047 0.463 0.085
H 0.267 0.804 0.422
H 0.507 0.090 0.858
H 0.859 0.768 0.915
H 0.628 0.568 0.904
H 0.149 0.929 0.056
H 0.065 0.839 0.418
H 0.456 0.289 0.605
H 0.656 0.684 0.092
H 0.885 0.909 0.105
H 0.258 0.714 0.568
H 0.057 0.259 0.380
H 0.556 0.726 0.771
H 0.430 0.601 0.926
H 0.584 0.880 0.018
H 0.982 0.506 0.757
H 0.033 0.741 0.563
H 0.413 0.386 0.889
H 0.046 0.971 0.854
H 0.634 0.472 0.049
H 0.518 0.381 0.363
H 0.593 0.764 0.426
Cs has 5 to 10 H at 2.74–3.48 Å (uncounted ones from 3.44); Sc has 8 H at 1.95–2.25 Å; Ga has 5 H at 1.68–1.82 Å; Fe has 5 H at 1.61–1.71 Å; Co has 6 H at 1.54–1.58 Å.
Volume 22.52 Å³/atom. Energy +29.4 meV/atom.

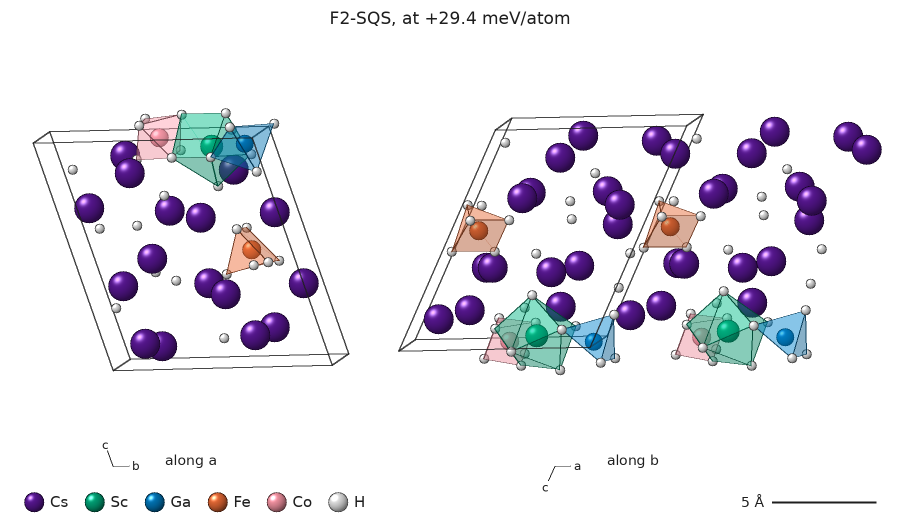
F2-SQS, at +29.4 meV/atom, seen along a (left) and along b (right), with its conventional cell outlined. Polyhedra are drawn round Sc, Ga, Fe and Co, and the bonds of Cs are left out.

## Framework F3

Framework F3 was taken from state S13. In its cell of 48 atoms, Sc, Fe, Co and Ga share sites, which gives 24 arrangements. With the shared sites taken as alike it has space group P1, and 1 symmetry operations map the cell on itself. Symmetry leaves 24 distinct ones, and all were relaxed. In 2 the atoms left the framework as they relaxed.

At 300 K, kT = 0.02585 eV. For F3, the 10 largest terms g exp(−ΔE/kT), with ΔE in eV for the cell of 48 atoms above its lowest ordering, and g the number of arrangements that an ordering stands for:
1 × exp(−0.0000/0.02585) = 1
1 × exp(−0.0073/0.02585) = 0.7527
1 × exp(−0.1654/0.02585) = 0.001664
1 × exp(−0.1825/0.02585) = 0.0008594
1 × exp(−0.1977/0.02585) = 0.0004771
1 × exp(−0.1980/0.02585) = 0.0004709
1 × exp(−0.7530/0.02585) = 2.242e-13
1 × exp(−0.7768/0.02585) = 8.908e-14
1 × exp(−2.0308/0.02585) = 7.648e-35
1 × exp(−2.0848/0.02585) = 9.47e-36
The other 14 orderings add 0.
Z = 1.756, so F = −kT ln Z = -0.0146 eV for the cell, or -0.30 meV/atom. The mean ΔE is 0.0035 eV, so S = ln Z + ⟨ΔE⟩/kT = 0.563 + 0.135 = 0.699 k for the cell, against ln 24 = 3.178 k for a random arrangement.

At 900 K, kT = 0.07756 eV. For F3, the 10 largest terms g exp(−ΔE/kT), with ΔE in eV for the cell of 48 atoms above its lowest ordering, and g the number of arrangements that an ordering stands for:
1 × exp(−0.0000/0.07756) = 1
1 × exp(−0.0073/0.07756) = 0.9097
1 × exp(−0.1654/0.07756) = 0.1185
1 × exp(−0.1825/0.07756) = 0.09508
1 × exp(−0.1977/0.07756) = 0.07814
1 × exp(−0.1980/0.07756) = 0.0778
1 × exp(−0.7530/0.07756) = 6.075e-05
1 × exp(−0.7768/0.07756) = 4.466e-05
1 × exp(−2.0308/0.07756) = 4.245e-12
1 × exp(−2.0848/0.07756) = 2.116e-12
The other 14 orderings add 2.685e-12.
Z = 2.279, so F = −kT ln Z = -0.0639 eV for the cell, or -1.33 meV/atom. The mean ΔE is 0.0327 eV, so S = ln Z + ⟨ΔE⟩/kT = 0.824 + 0.422 = 1.246 k for the cell, against ln 24 = 3.178 k for a random arrangement.

For F3 against temperature: the mean energy and the free energy of the arrangements (meV/atom above the lowest state, without vibrations), their entropy and heat capacity (k per atom), the lowest ordering's share, and the Warren–Cowley parameters of nearest shared sites (Sc-Fe, Sc-Co, Sc-Ga, Fe-Co, Fe-Ga, Co-Ga), which are negative where unlike neighbours are commoner than by chance. Where the atoms' sizes differ much, that shell can miss the longer bonds, and since the parameters are normalised by the overall composition they can then pass their usual bounds. An ordering's symmetry copies count as arrangements here. A random arrangement's entropy is 0.066 k per atom.
100 K: E +1.9, F +1.7, S 0.013, C 0.003, lowest 70%, α 0.06 -0.24 -0.46 -0.46 -0.46 -0.46
200 K: E +1.9, F +1.6, S 0.014, C 0.001, lowest 60%, α -0.01 -0.17 -0.46 -0.46 -0.46 -0.46
300 K: E +1.9, F +1.5, S 0.015, C 0.002, lowest 57%, α -0.04 -0.14 -0.46 -0.45 -0.46 -0.46
450 K: E +2.0, F +1.3, S 0.017, C 0.008, lowest 54%, α -0.06 -0.13 -0.46 -0.45 -0.46 -0.46
600 K: E +2.1, F +1.1, S 0.020, C 0.014, lowest 50%, α -0.08 -0.13 -0.46 -0.43 -0.46 -0.46
750 K: E +2.3, F +0.8, S 0.023, C 0.016, lowest 47%, α -0.10 -0.13 -0.46 -0.41 -0.46 -0.46
900 K: E +2.5, F +0.5, S 0.026, C 0.015, lowest 44%, α -0.11 -0.14 -0.46 -0.39 -0.46 -0.46
1050 K: E +2.7, F +0.1, S 0.028, C 0.014, lowest 41%, α -0.12 -0.15 -0.46 -0.37 -0.45 -0.45
1200 K: E +2.9, F -0.2, S 0.030, C 0.013, lowest 38%, α -0.13 -0.15 -0.46 -0.35 -0.45 -0.45
1500 K: E +3.2, F -1.1, S 0.033, C 0.010, lowest 34%, α -0.15 -0.16 -0.46 -0.32 -0.45 -0.45
1800 K: E +3.4, F -1.9, S 0.034, C 0.009, lowest 31%, α -0.16 -0.17 -0.46 -0.30 -0.45 -0.45

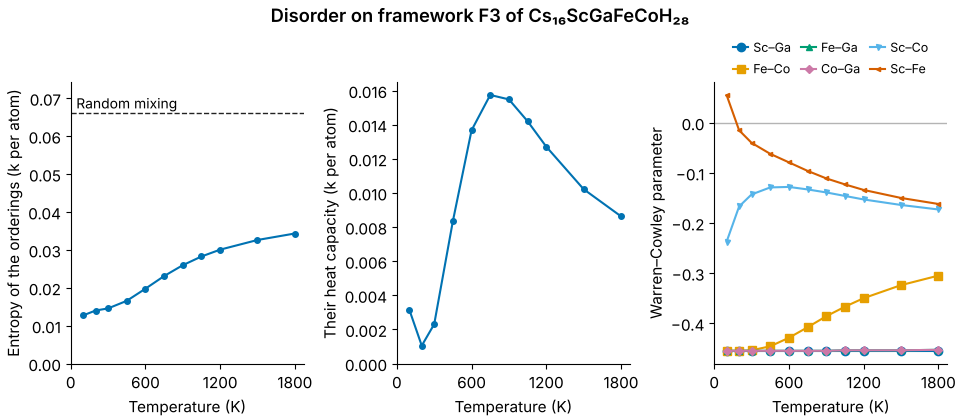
The orderings of framework F3 in equilibrium, without vibrations. Their entropy is 0.015 k per atom at 300 K and 0.026 at 900 K, against 0.066 for random mixing. A negative Warren–Cowley parameter means that unlike neighbours are commoner than by chance.

The lowest ordering of F3:
P1; a 10.345, b 10.370, c 11.735, α 64.1, β 81.0, γ 70.9
Cs 0.162 0.743 0.888
Cs 0.826 0.520 0.858
Cs 0.328 0.596 0.638
Cs 0.142 0.248 0.659
Cs 0.521 0.327 0.450
Cs 0.970 0.813 0.346
Cs 0.202 0.444 0.233
Cs 0.240 0.235 0.984
Cs 0.658 0.230 0.871
Cs 0.455 0.910 0.859
Cs 0.895 0.053 0.621
Cs 0.603 0.830 0.583
Cs 0.339 0.794 0.206
Cs 0.560 0.105 0.221
Cs 0.894 0.249 0.204
Cs 0.795 0.771 0.062
Sc 0.245 0.021 0.445
Ga 0.760 0.522 0.492
Fe 0.511 0.505 0.031
Co 0.011 0.019 0.007
H 0.817 0.390 0.447
H 0.868 0.522 0.576
H 0.975 0.195 0.932
H 0.050 0.842 0.085
H 0.867 0.034 0.079
H 0.721 0.681 0.375
H 0.604 0.600 0.040
H 0.407 0.263 0.724
H 0.117 0.899 0.483
H 0.947 0.010 0.896
H 0.491 0.427 0.182
H 0.751 0.845 0.781
H 0.020 0.502 0.025
H 0.229 0.542 0.440
H 0.243 0.120 0.258
H 0.267 0.929 0.635
H 0.646 0.368 0.036
H 0.384 0.636 0.044
H 0.523 0.588 0.873
H 0.090 0.195 0.443
H 0.073 0.028 0.115
H 0.399 0.854 0.428
H 0.376 0.126 0.448
H 0.418 0.407 0.024
H 0.156 0.004 0.939
H 0.627 0.500 0.580
H 0.519 0.993 0.045
H 0.746 0.052 0.425
Cs has 6 to 9 H at 2.78–3.53 Å (uncounted ones from 3.48); Sc has 6 H at 1.97–2.03 Å; Ga has 4 H at 1.58–1.60 Å; Fe has 6 H at 1.60–1.68 Å; Co has 6 H at 1.56–1.60 Å.
Volume 22.29 Å³/atom. Energy +1.8 meV/atom.

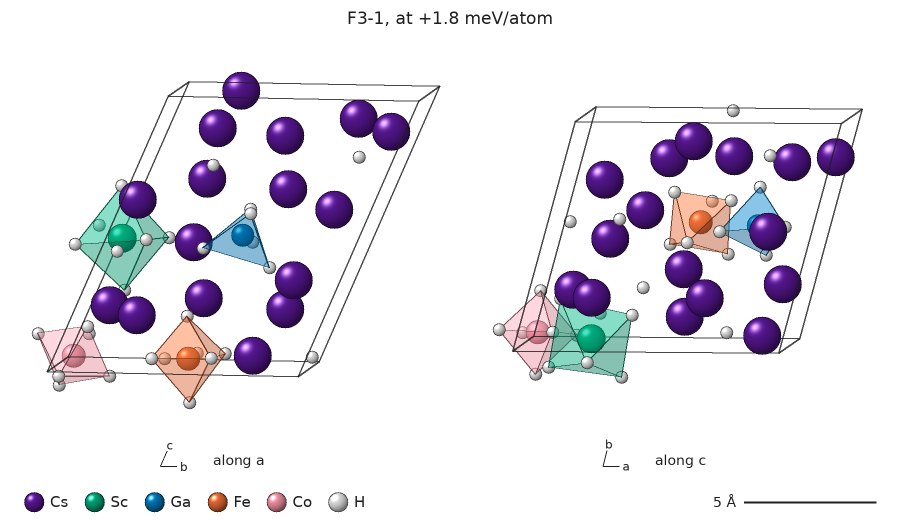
F3-1, at +1.8 meV/atom, seen along a (left) and along c (right), with its conventional cell outlined. Polyhedra are drawn round Sc, Ga, Fe and Co, and the bonds of Cs are left out.

The special quasirandom structure of F3, relaxed:
P1; a 10.273, b 10.420, c 11.833, α 65.3, β 81.4, γ 69.4
Cs 0.188 0.732 0.889
Cs 0.827 0.523 0.838
Cs 0.314 0.622 0.606
Cs 0.106 0.252 0.651
Cs 0.504 0.280 0.498
Cs 0.968 0.815 0.336
Cs 0.170 0.427 0.255
Cs 0.233 0.228 0.989
Cs 0.663 0.231 0.858
Cs 0.445 0.936 0.840
Cs 0.918 0.013 0.612
Cs 0.589 0.834 0.567
Cs 0.342 0.802 0.231
Cs 0.550 0.078 0.234
Cs 0.919 0.231 0.223
Cs 0.806 0.776 0.056
Sc 0.751 0.531 0.447
Ga 0.507 0.469 0.085
Fe 0.238 0.032 0.437
Co 0.015 0.015 0.001
H 0.772 0.327 0.573
H 0.846 0.562 0.561
H 0.972 0.191 0.929
H 0.061 0.839 0.078
H 0.869 0.033 0.070
H 0.707 0.745 0.348
H 0.863 0.488 0.314
H 0.368 0.270 0.740
H 0.143 0.936 0.434
H 0.955 0.002 0.890
H 0.495 0.406 0.234
H 0.736 0.848 0.778
H 0.029 0.511 0.004
H 0.219 0.536 0.431
H 0.245 0.109 0.286
H 0.233 0.950 0.591
H 0.660 0.390 0.051
H 0.463 0.645 0.036
H 0.518 0.596 0.786
H 0.102 0.169 0.442
H 0.075 0.025 0.110
H 0.366 0.899 0.420
H 0.335 0.126 0.440
H 0.399 0.419 0.043
H 0.162 0.000 0.935
H 0.555 0.563 0.447
H 0.517 0.993 0.036
H 0.744 0.055 0.413
Cs has 5 to 9 H at 2.80–3.50 Å (uncounted ones from 3.43); Sc has 5 H at 1.92–1.98 Å; Ga has 4 H at 1.58–1.60 Å; Fe has 6 H at 1.60–1.66 Å; Co has 6 H at 1.56–1.60 Å.
Volume 22.45 Å³/atom. Energy +17.6 meV/atom.

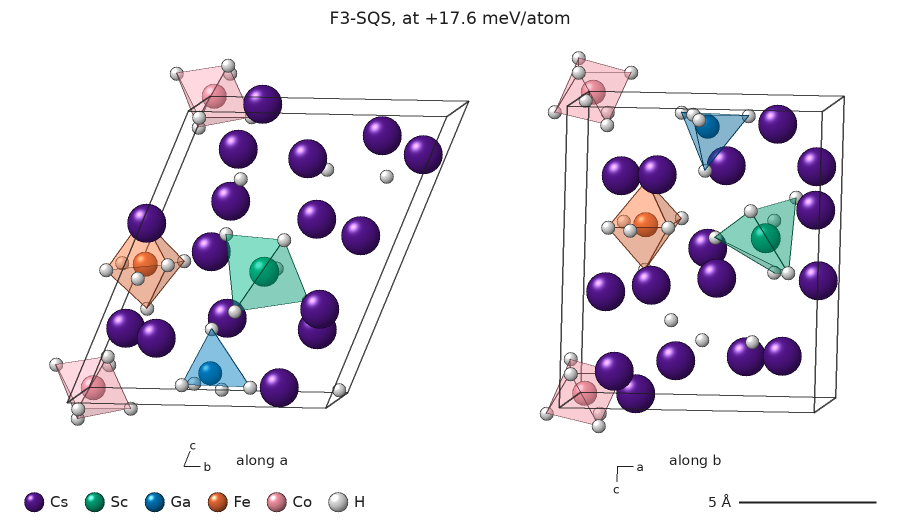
F3-SQS, at +17.6 meV/atom, seen along a (left) and along b (right), with its conventional cell outlined. Polyhedra are drawn round Sc, Ga, Fe and Co, and the bonds of Cs are left out.

## Framework F4

Framework F4 was taken from state S320. In its cell of 48 atoms, Sc, Fe, Co and Ga share sites, which gives 24 arrangements. With the shared sites taken as alike it has space group P21, and 4 symmetry operations map the cell on itself. Symmetry leaves 6 distinct ones, and all were relaxed.

At 300 K, kT = 0.02585 eV. For F4, the 6 largest terms g exp(−ΔE/kT), with ΔE in eV for the cell of 48 atoms above its lowest ordering, and g the number of arrangements that an ordering stands for:
4 × exp(−0.0000/0.02585) = 4
4 × exp(−0.0036/0.02585) = 3.486
4 × exp(−0.0057/0.02585) = 3.207
4 × exp(−0.0141/0.02585) = 2.322
4 × exp(−0.0150/0.02585) = 2.237
4 × exp(−0.0233/0.02585) = 1.622
Z = 16.87, so F = −kT ln Z = -0.0731 eV for the cell, or -1.52 meV/atom. The mean ΔE is 0.0080 eV, so S = ln Z + ⟨ΔE⟩/kT = 2.826 + 0.309 = 3.135 k for the cell, against ln 24 = 3.178 k for a random arrangement.

At 900 K, kT = 0.07756 eV. For F4, the 6 largest terms g exp(−ΔE/kT), with ΔE in eV for the cell of 48 atoms above its lowest ordering, and g the number of arrangements that an ordering stands for:
4 × exp(−0.0000/0.07756) = 4
4 × exp(−0.0036/0.07756) = 3.821
4 × exp(−0.0057/0.07756) = 3.716
4 × exp(−0.0141/0.07756) = 3.337
4 × exp(−0.0150/0.07756) = 3.296
4 × exp(−0.0233/0.07756) = 2.961
Z = 21.13, so F = −kT ln Z = -0.2366 eV for the cell, or -4.93 meV/atom. The mean ΔE is 0.0095 eV, so S = ln Z + ⟨ΔE⟩/kT = 3.051 + 0.122 = 3.173 k for the cell, against ln 24 = 3.178 k for a random arrangement.

For F4 against temperature: the mean energy and the free energy of the arrangements (meV/atom above the lowest state, without vibrations), their entropy and heat capacity (k per atom), the lowest ordering's share, and the Warren–Cowley parameters of nearest shared sites (Sc-Fe, Sc-Co, Sc-Ga, Fe-Co, Fe-Ga, Co-Ga), which are negative where unlike neighbours are commoner than by chance. Where the atoms' sizes differ much, that shell can miss the longer bonds, and since the parameters are normalised by the overall composition they can then pass their usual bounds. An ordering's symmetry copies count as arrangements here. A random arrangement's entropy is 0.066 k per atom.
100 K: E +9.1, F +8.6, S 0.060, C 0.009, lowest 38%, α 0.27 0.28 -0.21 -0.21 0.28 0.27
200 K: E +9.2, F +8.1, S 0.064, C 0.003, lowest 27%, α 0.23 0.19 -0.09 -0.09 0.19 0.23
300 K: E +9.2, F +7.5, S 0.065, C 0.002, lowest 24%, α 0.20 0.17 -0.03 -0.03 0.17 0.20
450 K: E +9.2, F +6.7, S 0.066, C 0.001, lowest 21%, α 0.17 0.15 0.01 0.01 0.15 0.17
600 K: E +9.2, F +5.8, S 0.066, C 0.000, lowest 20%, α 0.16 0.14 0.04 0.04 0.14 0.16
750 K: E +9.2, F +5.0, S 0.066, C 0.000, lowest 19%, α 0.15 0.13 0.05 0.05 0.13 0.15
900 K: E +9.2, F +4.1, S 0.066, C 0.000, lowest 19%, α 0.14 0.13 0.06 0.06 0.13 0.14
1050 K: E +9.2, F +3.2, S 0.066, C 0.000, lowest 19%, α 0.14 0.13 0.07 0.07 0.13 0.14
1200 K: E +9.2, F +2.4, S 0.066, C 0.000, lowest 18%, α 0.14 0.12 0.07 0.07 0.12 0.14
1500 K: E +9.2, F +0.7, S 0.066, C 0.000, lowest 18%, α 0.13 0.12 0.08 0.08 0.12 0.13
1800 K: E +9.2, F -1.0, S 0.066, C 0.000, lowest 18%, α 0.13 0.12 0.09 0.09 0.12 0.13

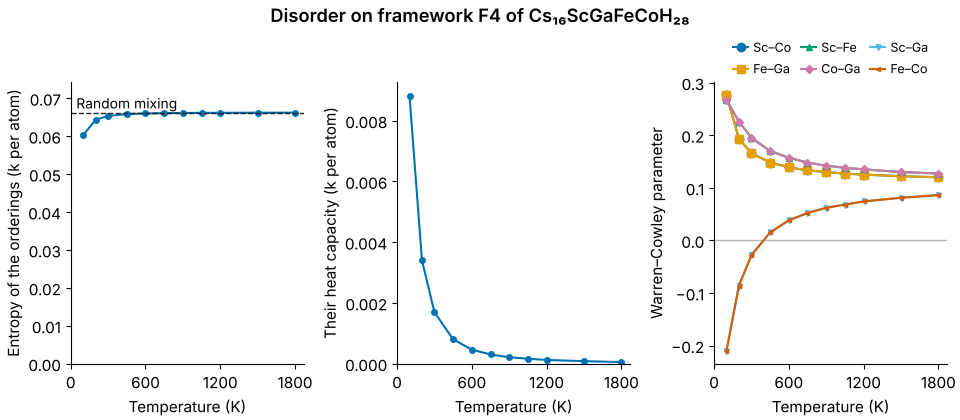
The orderings of framework F4 in equilibrium, without vibrations. Their entropy is 0.065 k per atom at 300 K and 0.066 at 900 K, against 0.066 for random mixing. A negative Warren–Cowley parameter means that unlike neighbours are commoner than by chance.

The lowest ordering of F4:
P1; a 6.244, b 13.241, c 13.259, α 75.7, β 85.3, γ 84.9
Cs 0.963 0.533 0.955
Cs 0.032 0.179 0.112
Cs 0.965 0.018 0.466
Cs 0.038 0.694 0.618
Cs 0.053 0.089 0.710
Cs 0.934 0.934 0.053
Cs 0.073 0.601 0.202
Cs 0.956 0.442 0.562
Cs 0.502 0.837 0.681
Cs 0.467 0.258 0.500
Cs 0.494 0.468 0.805
Cs 0.501 0.337 0.151
Cs 0.533 0.157 0.877
Cs 0.496 0.979 0.308
Cs 0.467 0.768 0.984
Cs 0.541 0.660 0.382
Sc 0.978 0.315 0.335
Ga 0.015 0.309 0.835
Fe 0.023 0.811 0.330
Co 0.980 0.817 0.837
H 0.824 0.293 0.748
H 0.848 0.796 0.251
H 0.961 0.250 0.489
H 0.817 0.739 0.822
H 0.753 0.428 0.358
H 0.789 0.903 0.849
H 0.998 0.447 0.778
H 0.838 0.827 0.418
H 0.803 0.322 0.931
H 0.771 0.216 0.319
H 0.996 0.867 0.715
H 0.053 0.686 0.384
H 0.443 0.547 0.022
H 0.436 0.038 0.542
H 0.553 0.106 0.096
H 0.228 0.294 0.735
H 0.991 0.378 0.181
H 0.210 0.207 0.315
H 0.035 0.169 0.891
H 0.991 0.937 0.278
H 0.203 0.322 0.922
H 0.199 0.407 0.355
H 0.213 0.796 0.239
H 0.153 0.892 0.853
H 0.568 0.614 0.607
H 0.165 0.732 0.823
H 0.964 0.763 0.958
H 0.188 0.823 0.413
Cs has 7 to 9 H at 2.82–3.46 Å (uncounted ones from 3.47); Sc has 6 H at 1.99–2.01 Å; Ga has 6 H at 1.76–1.83 Å; Fe has 6 H at 1.62–1.65 Å; Co has 6 H at 1.57–1.61 Å.
Volume 22.00 Å³/atom. Energy +9.0 meV/atom.

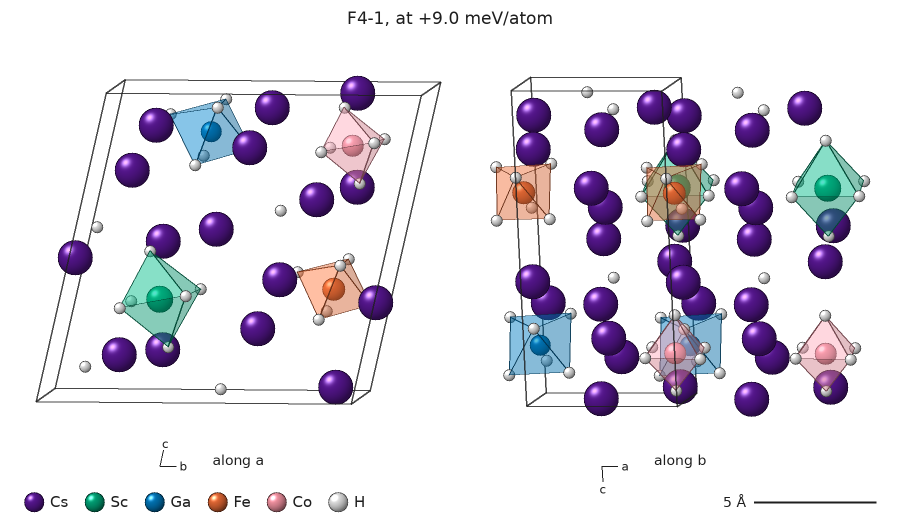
F4-1, at +9.0 meV/atom, seen along a (left) and along b (right), with its conventional cell outlined. Polyhedra are drawn round Sc, Ga, Fe and Co, and the bonds of Cs are left out.

The special quasirandom structure of F4, relaxed:
P1; a 6.242, b 13.244, c 13.258, α 75.9, β 84.6, γ 85.6
Cs 0.961 0.534 0.951
Cs 0.036 0.187 0.116
Cs 0.966 0.034 0.465
Cs 0.034 0.682 0.629
Cs 0.062 0.088 0.712
Cs 0.930 0.941 0.043
Cs 0.049 0.583 0.204
Cs 0.945 0.437 0.554
Cs 0.505 0.839 0.669
Cs 0.464 0.269 0.488
Cs 0.497 0.465 0.811
Cs 0.507 0.340 0.175
Cs 0.531 0.158 0.878
Cs 0.499 0.994 0.309
Cs 0.461 0.765 0.984
Cs 0.530 0.646 0.388
Sc 0.021 0.810 0.331
Ga 0.985 0.311 0.336
Fe 0.019 0.308 0.830
Co 0.979 0.816 0.834
H 0.843 0.294 0.751
H 0.803 0.789 0.238
H 0.962 0.255 0.476
H 0.812 0.739 0.819
H 0.772 0.410 0.351
H 0.790 0.903 0.846
H 0.992 0.433 0.777
H 0.788 0.830 0.438
H 0.835 0.326 0.919
H 0.795 0.224 0.323
H 0.000 0.866 0.712
H 0.037 0.656 0.396
H 0.435 0.540 0.031
H 0.443 0.050 0.540
H 0.557 0.121 0.098
H 0.212 0.293 0.739
H 0.004 0.368 0.198
H 0.196 0.215 0.322
H 0.043 0.184 0.885
H 0.009 0.964 0.268
H 0.182 0.320 0.913
H 0.176 0.398 0.352
H 0.249 0.788 0.219
H 0.153 0.891 0.850
H 0.562 0.602 0.609
H 0.164 0.732 0.821
H 0.959 0.764 0.956
H 0.226 0.827 0.430
Cs has 7 to 9 H at 2.82–3.49 Å (uncounted ones from 3.45); Sc has 6 H at 1.99–2.01 Å; Ga has 6 H at 1.76–1.83 Å; Fe has 6 H at 1.61–1.66 Å; Co has 6 H at 1.57–1.61 Å.
Volume 22.01 Å³/atom. Energy +9.1 meV/atom.

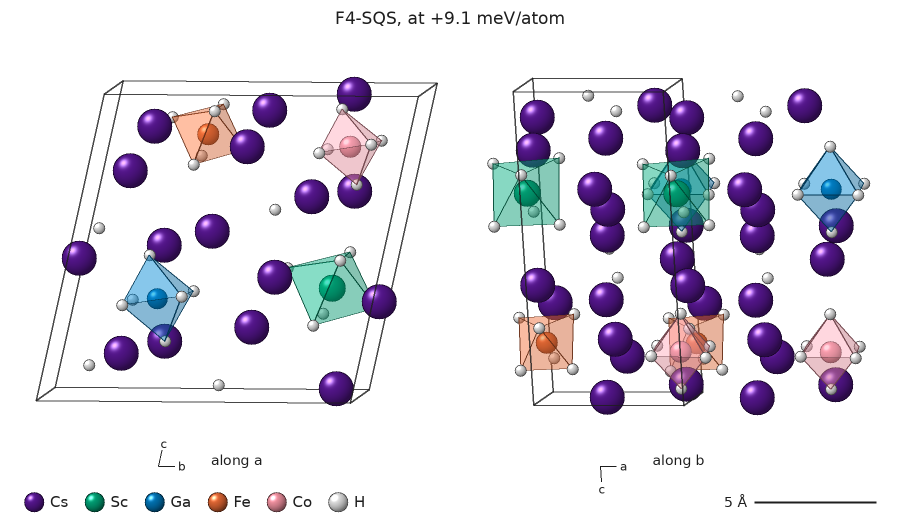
F4-SQS, at +9.1 meV/atom, seen along a (left) and along b (right), with its conventional cell outlined. Polyhedra are drawn round Sc, Ga, Fe and Co, and the bonds of Cs are left out.

## Competing phases

344 phases of these elements were relaxed in the same potential. They are known or predicted structures, some with an element swapped. The lowest mixture of them with the composition Cs16ScGaFeCoH28, by shares of the atoms, with formation energies in eV per atom:
0.2083 of Cs3CoH6 (Fm-3m), -0.2336
0.4375 of CsH (Fm-3m), -0.2331
0.1375 of Cs5Fe2H15 (P1), -0.1216
0.0083 of Fe (Im-3m), 0.0000
0.1250 of CsGaH4 (Pnma), -0.2369
0.0833 of ScH3 (P63), -0.5465
The mixture's formation energy is -0.2425 and that of the lowest state of Cs16ScGaFeCoH28 is -0.2196 eV per atom, so the crystal lies 22.9 meV/atom above the mixture at 0 K, without zero-point energy. At 0 K in this potential, Cs16ScGaFeCoH28 is unstable against decomposition into Cs3CoH6, CsH, Cs5Fe2H15, Fe, CsGaH4 and ScH3. A competing phase that the list lacks would raise that height.

Other phases, with the space group that each started in, its formation energy in eV per atom and its height in meV per atom above that mixture's plane:
CsFeH3 (P63/mmc) -0.104, +3
Cs2FeH8 (Cm) -0.099, +4
CsGaH4 (P42/nmc) -0.231, +6
ScH3 (P63/mmc) -0.537, +9
Cs3FeH6 (Fm-3m) -0.140, +10
ScH2 (Fm-3m) -0.704, +13
Sc10H21 (P-1) -0.681, +14
CsH (Pm-3m) -0.217, +16
CsGaH4 (Cmcm) -0.206, +30
CsGaH3 (P-1) -0.245, +32
CsH2 (C2/m) -0.133, +34
H2 (Cmce) 0.000, +34
Fe15Co (Pm-3m) -0.018, +35
H2 (I4/mmm) 0.001, +35
H2 (P63/mmc) 0.003, +37
Cs8Ga5H15 (Fd-3) -0.256, +38
H2 (I4/mmm) 0.003, +38
Cs10Ga9H25 (P63/mcm) -0.253, +38
GaFe7 (I4/mmm) -0.066, +41
Sc2FeH6 (Fm-3m) -0.441, +44
GaFe6 (R-3m) -0.076, +45
CsH3 (Cmcm) -0.088, +46
GaFe8 (I4/mmm) -0.047, +47
GaFe5 (C2/m) -0.093, +48
Cs5Co3H12 (R-3m) -0.204, +50
Cs3FeH5 (I4/mcm) -0.107, +56
GaFe14Co (Cmmm) -0.046, +59
Fe8Co (I4/mmm) -0.032, +60
CsGaH2 (Pnma) -0.276, +62
Ga2Fe6H (Fm-3m) -0.127, +66
Fe7Co (Im-3m) -0.035, +69
GaFe5 (Cmmm) -0.071, +71
Ga3Fe13 (Amm2) -0.087, +73
Fe13Co2 (C2/m) -0.036, +75
GaFe3 (Pm-3m) -0.133, +80
Fe6Co (R-3m) -0.039, +80
Cs6H5 (C2/m) -0.165, +86
GaFe3H (Pm-3m) -0.089, +88
Fe5Co (Cmmm) -0.047, +92
GaFe3 (P63/mmc) -0.117, +96
Fe13Co3 (P4/mmm) -0.052, +105
GaFe3 (Fm-3m) -0.102, +111
Fe4Co (I4/mmm) -0.056, +111
GaFe4 (I4/m) -0.050, +121
Fe7Co2 (P-3m1) -0.056, +129
Ga3Fe7H2 (Cmmm) -0.088, +130
Cs3CoH5 (I4/mcm) -0.124, +132
ScCoH4 (Cmc21) -0.376, +133
ScCoH3 (Cmcm) -0.470, +134
Ga3Fe7 (C2/m) -0.120, +136
ScCoH4 (Cmcm) -0.369, +140
Fe3Co (P4/mmm) -0.068, +141
Fe3Co (Fm-3m) -0.061, +147
Fe (Fm-3m) 0.152, +152
GaFe8Co2 (C2/m) -0.066, +163
Fe5Co2 (R-3m) -0.073, +165
GaFe2 (Pnma) -0.119, +165
GaFe4 (Fmmm) -0.003, +168
Fe11Co5 (P4/mmm) -0.081, +180
Ga2Fe5Co (Pbam) -0.137, +181
ScFe12 (I4/mmm) 0.028, +188
Fe2Co (Cmmm) -0.086, +193
Ga3Fe5 (Cmmm) -0.116, +204
Ga9Fe13 (C2/m) -0.136, +212
Cs2H (C2/m) -0.084, +215
Sc3Fe29 (C2/m) 0.024, +219
Fe5Co3 (Im-3m) -0.094, +219
GaFe2 (P63/mmc) -0.063, +221
Ga2Fe4Co (R-3m) -0.140, +223
Ga2Fe3 (R-3m) -0.107, +234
ScGa6Fe6 (Immm) -0.319, +235
Ga5Fe6 (C2/m) -0.151, +236
Sc2Fe17 (P63/mmc) 0.018, +238
Sc2Fe17 (R-3m) 0.020, +239
Fe3Co2 (I4/mmm) -0.092, +242
Sc3Ga16Fe20 (Cm) -0.267, +243
GaFe2Co (F-43m) -0.171, +251
Sc2Ga8Fe9 (R-3m) -0.327, +251
Fe4Co3 (I4/mmm) -0.097, +261
Sc2H3 (P-4m2) -0.593, +261
Fe9Co7 (Pm-3m) -0.102, +263
GaFe (R-3m) -0.162, +264
ScFe5 (F-43m) -0.050, +298
Fe5Co4 (I4/mmm) -0.070, +301
Ga4Fe3 (C2/m) -0.181, +306
FeCo (Pm-3m) -0.110, +307
Sc2GaH2 (I4/mmm) -0.703, +314
GaFe5Co6 (Immm) -0.160, +328
GaFe3Co4 (P4/mmm) -0.189, +335
Sc6Fe23 (Fm-3m) -0.095, +336
GaFe2Co3 (P-3m1) -0.220, +339
GaFe (P4/mmm) -0.086, +340
GaFe (P-6m2) -0.077, +349
GaFe2Co (Fm-3m) -0.072, +350
GaFeCo2 (Fm-3m) -0.278, +352
Cs5H (C2/c) -0.013, +353
FeCo (Cmmm) -0.049, +368
Ga3Fe2 (P-3m1) -0.133, +378
Cs8H (P-3m1) -0.008, +379
Fe3Co4 (I4/mmm) -0.087, +390
Sc2Fe7 (P63/mmc) -0.073, +390
Ga12Fe7 (P-1) -0.139, +399
Ga5Fe3Co8 (R-3m) -0.283, +400
Fe4Co5 (I4/mmm) -0.060, +403
ScGa8Fe4 (I4/mmm) -0.278, +406
Ga3Fe (P42/mnm) -0.233, +406
ScFe3 (R-3m) -0.110, +411
ScFe3 (P63/mmc) -0.109, +412
Sc3GaFe8 (R3m) -0.178, +414
Ga2FeCo3 (P-3m1) -0.285, +416
Fe2Co3 (I4/mmm) -0.077, +424
Cs (Im-3m) 0.000, +432
Cs (P63/mmc) 0.001, +433
Cs (Pbcm) 0.001, +433
Ga2FeCo (P4/mmm) -0.196, +439
Ga2FeCo3 (P4/mmm) -0.258, +444
Sc2Ga4Fe3 (Fmmm) -0.396, +446
ScGaFe2 (Pmma) -0.288, +446
Ga3FeCo4 (R-3m) -0.289, +448
Ga8Fe5 (I-43m) -0.075, +449
ScGa4Fe3Co8 (R-3m) -0.310, +451
Fe3Co5 (Cmmm) -0.067, +454
Ga3FeCo4 (P4/mmm) -0.277, +460
Ga3FeCo2 (P4/mmm) -0.238, +466
Ga4FeCo5 (P4/mmm) -0.289, +469
Ga5FeCo6 (Cmmm) -0.298, +474
Ga6FeCo5 (Immm) -0.299, +475
Ga4FeCo3 (P4/mmm) -0.261, +478
Ga5FeCo4 (P4/mmm) -0.281, +479
ScFe2 (Fd-3m) -0.207, +488
ScFe2 (P63/mmc) -0.199, +495
Ga4FeCo2 (I4/mmm) -0.226, +499
Cs2Ga3 (I4/mmm) -0.185, +499
FeCo2 (P4/mmm) -0.057, +500
Sc2GaFe3 (P63/mmc) -0.335, +501
ScFe2 (P63/mmc) -0.190, +504
GaCo (Pm-3m) -0.336, +507
Ga9Co8 (C2/m) -0.333, +510
Cs8Ga11 (R-3c) -0.163, +512
Ga10Co9 (P2/m) -0.329, +515
Ga9Co7 (C2/m) -0.328, +516
Ga5Fe2 (P4/mbm) -0.093, +516
ScGa5Fe (P4/mmm) -0.390, +516
Sc2GaFe3 (R-3m) -0.320, +516
Ga6Co5 (Immm) -0.326, +518
Ga5Co4 (Cmmm) -0.323, +522
Sc2Ga9Co3 (Cmcm) -0.498, +526
Ga5Co3 (P-1) -0.312, +534
Ga2Co (P4/mmm) -0.309, +537
Sc3Ga6Fe2 (Pnma) -0.495, +538
Sc4Ga16Fe3 (P4/mmm) -0.409, +546
Ga4Co3 (R-3m) -0.299, +546
ScGaFe (Amm2) -0.431, +547
CsGa3 (I-4m2) -0.199, +548
ScGa5Co (P4/mmm) -0.477, +548
Ga3Co2 (P-3m1) -0.291, +554
Fe2Co5 (C2/m) -0.041, +555
Ga3Co (P42/mnm) -0.292, +556
Sc2Ga8Fe (P4/mmm) -0.440, +558
ScGa8Co4 (I4/mmm) -0.381, +560
ScH (P-3m1) -0.498, +561
Ga4Co3 (C2/m) -0.283, +562
ScGa5Co6 (Cmmm) -0.381, +565
Sc4Ga16Co3 (P4/mmm) -0.498, +566
Ga4Fe (Im-3m) -0.115, +566
Ga2Co (Fddd) -0.279, +567
ScGa7Co5 (Imm2) -0.372, +568
CsGa9Co2 (P6/mmm) -0.244, +570
ScGa6Co6 (Immm) -0.367, +572
Sc2Fe3Co (R-3m) -0.260, +574
Sc2Ga8Co (P4/mmm) -0.496, +578
Ga9Fe2 (P21/c) -0.117, +580
Ga2Co (Cmcm) -0.260, +586
ScGa3Co4 (P4/mmm) -0.410, +587
Ga5Co3 (P-4n2) -0.255, +590
Sc2Ga3Fe (P63/mmc) -0.530, +591
ScGa2Co (Cmcm) -0.560, +595
Sc2Ga5Co3 (Ibam) -0.498, +595
Ga2Co3 (P4/mmm) -0.243, +598
ScGa4Co (Cmcm) -0.450, +605
Ga5Co2 (P63/mmc) -0.240, +607
Sc4Ga12Fe (Im-3m) -0.484, +607
Ga5Co6 (C2/m) -0.235, +608
Sc3Ga9Co2 (Immm) -0.504, +609
GaCo (R-3m) -0.232, +612
Ga3Co5 (Cmmm) -0.229, +612
ScGa3Co2 (Cmcm) -0.435, +616
Sc4Ga12Co (Im-3m) -0.523, +617
Ga3Co (Cmcm) -0.229, +618
Sc3Ga5Co (P-62m) -0.642, +619
CsGa2 (P21/m) -0.092, +620
Sc4Fe5Co3 (P2) -0.281, +622
Ga9Co13 (C2/m) -0.218, +624
Ga5Fe (I4/mcm) -0.086, +624
Sc3Ga5Fe (Amm2) -0.538, +630
Ga7Co3 (Im-3m) -0.212, +635
ScGa3 (Pm-3m) -0.524, +636
Ga9Co2 (P21/c) -0.212, +636
Sc2Ga3Co2 (C2/m) -0.547, +651
Sc3Ga5Co (Amm2) -0.609, +652
Ga5Co (I4/mcm) -0.189, +660
Co3H (P63/mmc) 0.028, +662
Ga16Co3 (Ccce) -0.184, +666
CsGa7 (R-3m) -0.132, +667
FeCo5 (Cmmm) -0.026, +669
Ga3Co7 (C2/m) -0.169, +671
ScGa2 (Imma) -0.590, +673
ScFeCo (Imma) -0.298, +675
ScGaCo2 (Fm-3m) -0.475, +676
ScGa2 (P6/mmm) -0.579, +684
ScGa2 (Cmmm) -0.576, +687
Sc3Ga5 (Pnma) -0.626, +688
GaCo3 (Fm-3m) -0.150, +688
GaCo3 (I4/mmm) -0.150, +688
ScGa3 (P63/mmc) -0.468, +692
ScFeCo2 (R-3m) -0.242, +696
ScGa2Co3 (P6/mmm) -0.350, +699
Co4H (P-3m1) 0.024, +699
GaCo3 (Pmmn) -0.133, +706
ScGaCo (Pnma) -0.548, +709
Ga4Co (Im-3m) -0.140, +709
Fe2Co13 (P-1) -0.013, +710
FeCo7 (Fm-3m) -0.013, +717
FeCo8 (I4/mmm) -0.013, +729
Sc2Ga3 (Fdd2) -0.615, +729
ScGa4 (Imma) -0.361, +737
GaCo3 (Pm-3m) -0.098, +740
Ga3Co13 (Amm2) -0.087, +751
GaCo4 (P-1) -0.086, +752
GaFeCo14 (Amm2) -0.028, +755
ScGaCo (C2/m) -0.497, +759
GaCo5 (C2/m) -0.078, +759
Co8H (P-3m1) 0.017, +762
Sc3Fe2Co7 (R-3m) -0.245, +763
Sc2Ga2Co (C2/m) -0.570, +771
Sc2Fe2Co15 (R-3m) -0.101, +777
Sc3Ga4 (Immm) -0.602, +777
GaCo8 (I4/mmm) -0.057, +779
Sc3Ga2Co7 (R-3m) -0.364, +785
ScGa6 (P4/nbm) -0.242, +786
Sc2FeCo3 (R-3m) -0.325, +786
Sc3Ga3Co (C2/m) -0.587, +790
Sc2GaCo3 (P63/mmc) -0.461, +792
Sc11Ga9Co4 (Cmmm) -0.600, +814
Sc5Ga4Co2 (Pbam) -0.585, +823
Sc5Ga3H (I4/mcm) -0.619, +826
Sc3FeCo8 (R3m) -0.244, +832
Co (P-3m1) 0.000, +834
Co (P63/mmc) 0.000, +834
ScGa (Cmcm) -0.632, +836
Co (P63/mmc) 0.003, +838
Co29H2 (Cm) 0.055, +838
Sc3GaCo8 (R3m) -0.307, +841
Co (Fm-3m) 0.009, +844
ScGa (Pm-3m) -0.621, +846
Sc3H2 (P63/mmc) -0.416, +848
Sc2GaCo2 (Immm) -0.486, +852
Ga (Cmce) 0.000, +852
ScGa (P4/mmm) -0.614, +854
Sc6Ga5Co (Cmmm) -0.597, +869
Ga (I4/mmm) 0.017, +869
Ga (Cmcm) 0.020, +872
Ga (Cmcm) 0.021, +873
Sc2Co17 (P63/mmc) -0.089, +876
Sc5Ga4Co (P4/mmm) -0.588, +877
Sc2Co17 (R-3m) -0.087, +878
Sc11Ga10 (I4/mmm) -0.618, +879
Sc4Ga3Co (P4/mmm) -0.581, +884
ScCo3 (R-3m) -0.248, +898
ScCo3 (P63/mmc) -0.247, +900
ScCo2 (Fd-3m) -0.344, +907
ScCo2 (P63/mmc) -0.343, +908
ScCo2 (P63/mmc) -0.342, +908
Sc2Co7 (P63/mmc) -0.202, +910
Sc2Co7 (R-3m) -0.202, +910
Sc2GaCo (P4/mmm) -0.529, +934
ScCo5 (P6/mmm) -0.107, +935
Sc5Ga4 (P21/c) -0.601, +935
Sc3GaCo3 (Cmcm) -0.410, +962
Sc3Ga2 (I4/mcm) -0.607, +983
Sc3GaCo2 (P4/mmm) -0.474, +987
Sc4Ga3 (R-3) -0.561, +994
Sc4GaCo3 (P4/mmm) -0.447, +1014
Sc4GaCo4 (C2/m) -0.372, +1019
Sc5GaCo4 (P4/mmm) -0.431, +1029
Sc4GaCo3 (P4/mmm) -0.424, +1037
Sc5Ga3 (C2/m) -0.571, +1050
Sc5Ga3 (P63/mcm) -0.565, +1056
Sc2H (Pna21) -0.344, +1056
Sc6GaCo5 (Immm) -0.403, +1057
Sc5Ga3 (I4/mcm) -0.554, +1067
Sc6FeCo5 (Immm) -0.305, +1084
ScCo (Pm-3m) -0.372, +1087
Sc2Ga (Pnma) -0.512, +1161
Sc2Ga (P63/mmc) -0.510, +1162
Sc5Ga2Co (Pbam) -0.453, +1166
Sc8Ga3Fe (P63mc) -0.426, +1176
Sc8Ga3Co (P63mc) -0.486, +1185
Sc6Ga2Fe (P-62m) -0.357, +1221
Sc6Co5 (Immm) -0.288, +1228
Sc6Ga2Co (P-62m) -0.417, +1254
Sc5GaCo2 (I4/mcm) -0.354, +1263
Sc6GaFe2 (Immm) -0.216, +1267
Sc6GaCo2 (Immm) -0.362, +1307
Sc6Co2H (P21/c) -0.269, +1308
Sc2Fe (I4/mmm) -0.080, +1309
Sc3H (Pmma) -0.258, +1313
Sc12GaCo6 (Im-3) -0.291, +1333
Sc3Co2 (Pnnm) -0.245, +1338
Sc12GaCo5 (Immm) -0.317, +1351
Sc4FeCo (P4/mmm) -0.156, +1372
Sc8Ga2Fe (C2/m) -0.269, +1401
Sc2Co (I4/mcm) -0.248, +1419
Sc3Ga (P63/mmc) -0.340, +1435
Sc2Co (Fd-3m) -0.216, +1450
Sc3Ga (Pm-3m) -0.313, +1462
Sc5Co2 (C2/c) -0.215, +1511
Sc3Fe (Pnma) -0.047, +1516
Sc8FeCo2 (C2/m) -0.143, +1524
Sc11Co4 (Fm-3m) -0.202, +1548
Sc3Co (Pnma) -0.208, +1563
Sc3Co (P212121) -0.208, +1563
Sc3Co (Pnma) -0.204, +1567
Sc5Ga (Cmmm) -0.187, +1691
Sc4Co (I4/m) -0.134, +1699
Sc5Fe (C2/m) -0.006, +1730
Sc8H (P-3m1) -0.087, +1768
Sc5Co (C2/m) -0.097, +1778
Sc (P63/mmc) 0.000, +2083
Sc (Fm-3m) 0.056, +2140
Sc (Im-3m) 0.091, +2174

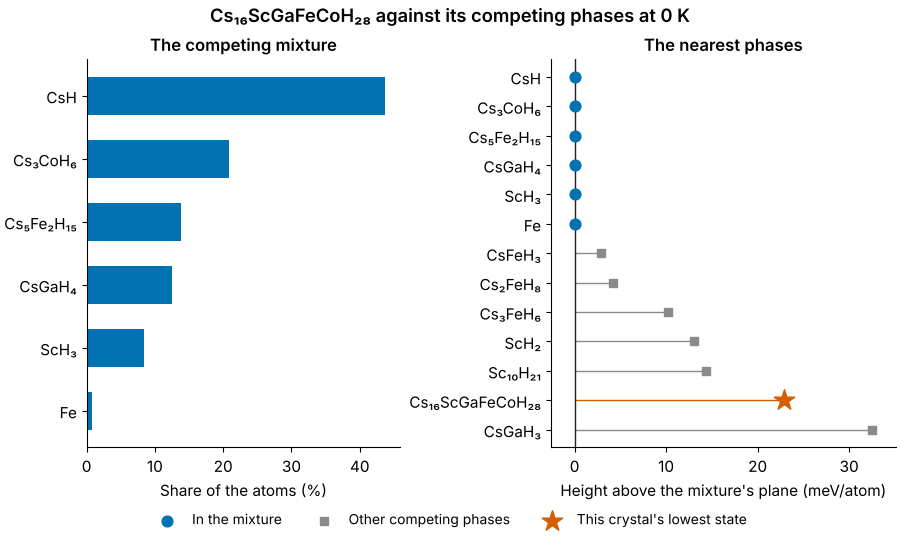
At 0 K the lowest state of Cs16ScGaFeCoH28 lies 22.9 meV/atom above the lowest mixture of the competing phases that were tried, which by shares of the atoms is 44% CsH, 21% Cs3CoH6, 14% Cs5Fe2H15, 12% CsGaH4, 8.3% ScH3 and 0.8% Fe. On the right, the lowest form of each nearby phase is set against a plane through the mixture's energies.

## The polymorphs against temperature

A polymorph is one ordered structure, or one framework with all its orderings, and states of nearly the same structure count as one. Its free energy is its static energy, with the free energy of its own orderings if it has any, plus harmonic vibrations, which for a framework are interpolated between those of up to three orderings. The symmetry copies of a framework's lowest ordering don't count as entropy in it, though some may remain where its symmetry wasn't found. Polymorphs don't mix: at each temperature the crystal takes the one of lowest free energy. The harmonic estimate flatters floppy frameworks, above all when hot, and knows nothing of melting. Orderings are worked out for only a few frameworks at most, so any other polymorph has no entropy of mixing, and its free energy is an upper bound.

The polymorphs in order of free energy at 300 K, with the space group (at a tolerance of its own, so it can differ from the other tables') and the volume in Å³/atom of the lowest state, and the energy in meV per atom above the products: static, and then the free energy at 100, 300, 600 and 900 K:
F2, P1, 23.24: +23.7; +28.5, +43.6, +83.3, +171.4 (orderings of one framework)
F1, P1, 22.46: +22.9; +29.5, +45.9, +88.0, +178.7 (orderings of one framework)
F3, P1, 22.29: +24.7; +30.1, +46.0, +87.2, +176.6 (orderings of one framework)
S29, P1, 23.21: +25.3; +30.9, +46.8, +87.5, +176.2
S34, P1, 23.10: +25.6; +31.1, +46.9, +87.8, +177.3 (its lowest state is S32)
S50, P1, 23.34: +26.7; +31.9, +47.4, +87.8, +176.7
S67, P1, 23.22: +27.4; +32.9, +48.5, +89.2, +178.5
S47, P1, 22.48: +26.6; +32.2, +48.6, +90.6, +181.0
S70, P1, 23.14: +27.5; +33.1, +49.0, +90.3, +180.2
S54, P1, 22.94: +26.8; +32.6, +49.1, +91.2, +181.8
S94, P1, 23.14: +28.1; +33.6, +49.1, +89.8, +179.0
S46, P1, 23.39: +26.6; +32.7, +49.3, +91.9, +183.1
S199, P1, 23.08: +30.1; +34.9, +49.5, +88.3, +175.4 (its lowest state is S191)
S48, P1, 22.98: +26.6; +33.1, +49.5, +91.9, +182.9
S57, P1, 22.64: +26.3; +33.2, +49.8, +92.3, +183.4 (its lowest state is S42)
S61, P1, 22.20: +27.2; +32.9, +50.0, +93.2, +184.9
S558, P1, 22.76: +35.0; +36.0, +50.2, +87.6, +173.2 (its lowest state is S556; soft modes, so its free energy is rough)
S65, P1, 22.07: +27.3; +33.0, +50.2, +93.6, +185.4
S583, P1, 22.85: +35.5; +36.2, +50.3, +87.5, +172.8 (soft modes, so its free energy is rough)
S595, P1, 22.79: +35.7; +36.7, +51.0, +88.6, +174.3 (soft modes, so its free energy is rough)
S600, P1, 22.65: +35.8; +36.9, +51.1, +88.8, +174.6 (soft modes, so its free energy is rough)
S607, P1, 22.71: +36.0; +37.0, +51.2, +88.8, +174.4 (soft modes, so its free energy is rough)
S610, P1, 22.78: +36.0; +36.9, +51.3, +89.0, +174.8 (soft modes, so its free energy is rough)
S602, P1, 22.75: +35.8; +36.9, +51.3, +89.1, +175.0 (soft modes, so its free energy is rough)
S217, P1, 22.11: +30.5; +36.0, +52.0, +93.1, +182.7
S733, P1, 22.71: +38.4; +39.0, +52.7, +89.4, +174.2 (soft modes, so its free energy is rough)
S737, P1, 22.59: +38.4; +39.2, +53.0, +90.0, +175.1 (soft modes, so its free energy is rough)
S726, P1, 22.82: +38.3; +39.2, +53.2, +90.3, +175.6 (soft modes, so its free energy is rough)
S284, P1, 22.04: +31.5; +36.7, +53.4, +95.7, +186.6
S508, P1, 21.20: +34.1; +38.3, +55.6, +98.5, +189.7
S1347, P1, 22.89: +56.2; +61.8, +78.6, +121.4, +212.7 (vibrations borrowed from the most alike state)

Would Cs16ScGaFeCoH28 split into other compounds? At each temperature in K, its lowest polymorph, that polymorph's free energy in meV per atom above the products', so that it splits where this is positive, and the reaction:
0 (static): S1, +22.9; 10 Cs16ScGaFeCoH28 → 10 Cs3CoH6 + 105 CsH + 3 Cs5Fe2H15 + 4 Fe + 10 CsGaH4 + 10 ScH3
100: F2, +28.5; 2 Cs16ScGaFeCoH28 → 2 CsGaH4 + 2 Cs3CoH6 + 24 CsH + 2 Fe + 2 ScH3 + 3 H2 (gas)
200: F2, +32.5; 10 Cs16ScGaFeCoH28 → 8 CsGaH4 + 2 GaFe5 + 10 Cs3CoH6 + 122 CsH + 10 ScH2 + 23 H2 (gas)
300: F2, +43.6; 30 Cs16ScGaFeCoH28 → 5 GaFe3 + 15 GaFeCo2 + 464 CsH + 30 ScH2 + 2 Cs8Ga5H15 + 143 H2 (gas)
450: F2, +62.9; 12 Cs16ScGaFeCoH28 → 6 GaFeCo2 + 192 CsH + 11 ScH2 + ScGa6Fe6 + 61 H2 (gas)
600: F2, +83.3; 12 Cs16ScGaFeCoH28 → 6 GaFeCo2 + 192 CsH + 11 ScH2 + ScGa6Fe6 + 61 H2 (gas)
750: F2, +113.3; 5 Cs16ScGaFeCoH28 → GaFe3 + 2 GaFeCo2 + ScGa2Co + 4 ScH2 + 80 Cs + 66 H2 (gas)
900: F2, +171.4; 48 Cs16ScGaFeCoH28 → 41 ScGaCo + Sc3Ga5Co + 6 Fe8Co + 768 Cs + 2 Sc2GaH2 + 670 H2 (gas)
The gases considered don't include Cs vapour, so the hot rows may put the products too high, and the crystal too stable.

In this potential, at 100 K Cs16ScGaFeCoH28 is unstable, and would split into Cs3CoH6, CsGaH4, CsH, Fe, ScH3 and H2 gas; at 200 K it is unstable, and would split into Cs3CoH6, CsGaH4, CsH, GaFe5, ScH2 and H2 gas; at 300 K it is unstable, and would split into Cs8Ga5H15, CsH, GaFe3, GaFeCo2, ScH2 and H2 gas; at 450 and 600 K it is unstable, and would split into CsH, GaFeCo2, ScGa6Fe6, ScH2 and H2 gas; at 750 K it is unstable, and would split into Cs, GaFe3, GaFeCo2, ScGa2Co, ScH2 and H2 gas; at 900 K it is unstable, and would split into Cs, Fe8Co, Sc2GaH2, Sc3Ga5Co, ScGaCo and H2 gas. The products are the lowest mixture of the competing phases at each temperature, as ordered harmonic solids or ideal gases at 1 bar. There are no liquids, so a temperature at which a gas appears is rough. They form no solid solutions, which flatters a hot crystal. Nothing here says how fast it would split. Among the products at 0 K, Cs5Fe2H15 and ScH3 came from a known structure with an element swapped. At 300 K, the form of Cs8Ga5H15 that is used had over 1% of imaginary modes in a small supercell, so the products' free energy is rough.

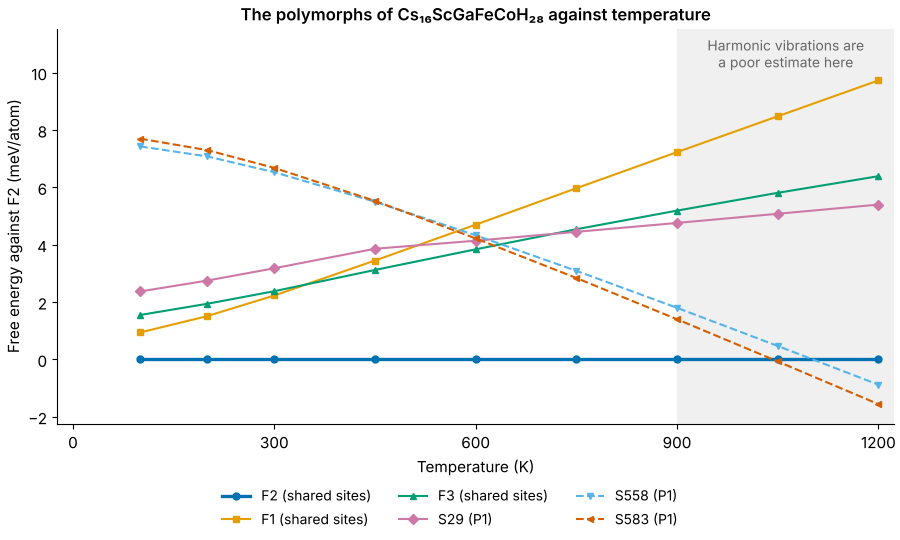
The free energies of the 6 polymorphs that come nearest to the lowest at some temperature up to 900 K, each with harmonic vibrations and any orderings of its own. The lowest is F2 from 100 to 900 K. The next is F1 at 300 K, 2.2 meV/atom higher, and S583 at 900 K, 1.4 meV/atom higher. Dashed lines are rough: S558 and S583 owe much to soft modes, where the harmonic estimate is poor.

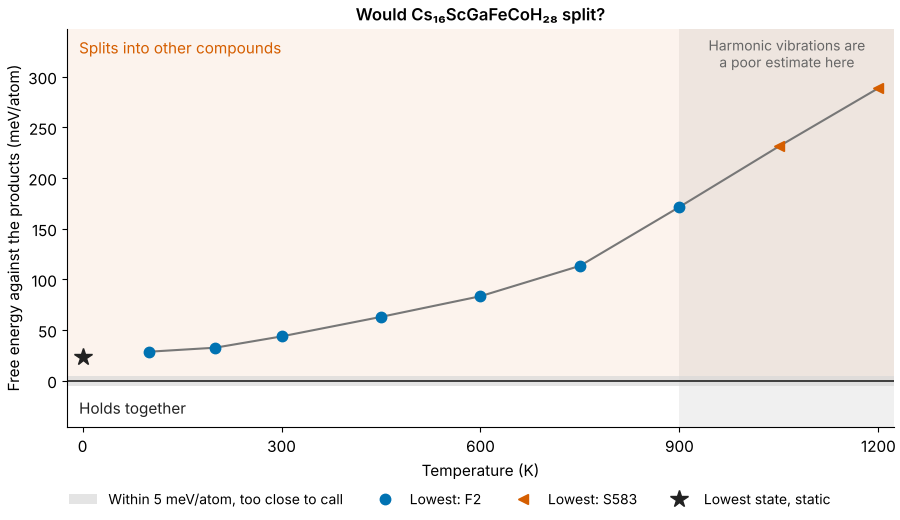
The free energy of the lowest polymorph against the lowest products at each temperature, in the learned potential with harmonic vibrations on both sides. It lies at +43.6 meV/atom at 300 K and +171.4 at 900 K. The products are Cs8Ga5H15, CsH, GaFe3, GaFeCo2, ScH2 and H2 gas at 300 K, and Cs, Fe8Co, Sc2GaH2, Sc3Ga5Co, ScGaCo and H2 gas at 900 K. By 1200 K they are Cs, Fe, ScGaCo and H2 gas. They form no solid solutions, nothing is allowed to melt, and Cs vapour is left out.
